# The search for the structures of Ge2Bi3Sb3F32

The nominal charges in Ge2Bi3Sb3F32 are Ge +4, Bi +3, Sb +5 and F -1. A search relaxed 33600 starts, in cells of up to 40 atoms, and found 3779 distinct states, numbered from the lowest. These energies come from a learned interatomic potential, not from DFT, and are for static structures at zero pressure. They are in meV per atom above the lowest state. A structure is given by its space group, its conventional cell in Å and degrees, and one atom of each site, with its Wyckoff position and fractional coordinates. Wave vectors and meshes refer to the primitive cell that was calculated, which isn't always the one printed. An atom's neighbours are those within 1.2 times the distance of its nearest, with each distance scaled by the two atoms' covalent radii, and any within the sum of those radii.

## The course of the search

Of the states, 18 lie within 5 meV/atom of the lowest, 146 within 10, 1098 within 25, 2306 within 50 and 2699 within 100. After the first search, 3 more lineages each began from starts of their own, and then all were merged. Before the merger the first search ended at +6.1 meV/atom, and the others at +3.1, +3.1 and 0.0. No start reached the lowest state directly: it came from changing or reordering another, so a lower state may well exist. Within 50 meV/atom of it, starts reached 2302 states, 1715 of them only once and 182 twice. By the Chao1 estimate about 8031 more in that range were missed.

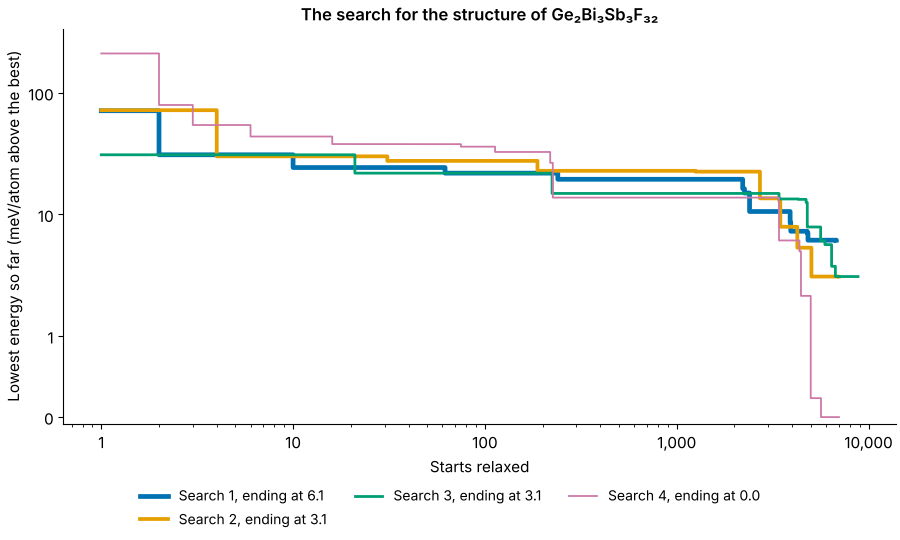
The lowest energy against the number of starts in 4 independent searches, which ended at 6.1, 3.1, 3.1 and 0.0 meV/atom above the lowest state. They were then merged, and 3,960 more starts, not shown, found nothing lower. The energy axis is linear up to 1 meV/atom and logarithmic above.

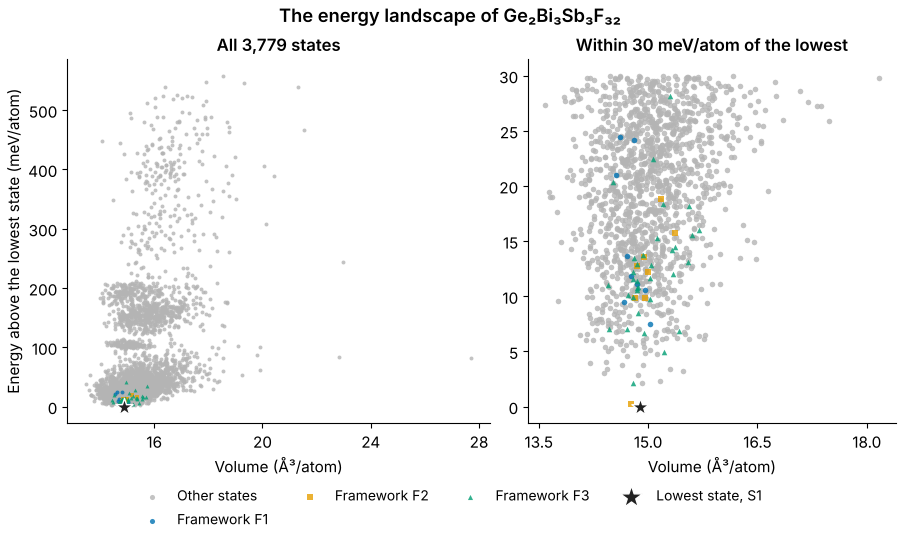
The energy and volume of the 3,779 states that the search relaxed fully, of which 1,463 lie within 30 meV/atom of the lowest. The lowest, S1, has space group P1 and 14.89 Å³/atom. Only the lower starts were followed to the end, so high states are under-counted. A framework's colour marks any state that loosely matches its geometry, in a cell of any size.

## The low-lying structures

S1, with 40 atoms in the cell that was calculated:
P1; a 8.364, b 9.137, c 9.198, α 80.3, β 70.4, γ 64.2
Ge 0.764 0.359 0.118
Ge 0.554 0.084 0.732
Bi 0.591 0.471 0.574
Bi 0.860 0.050 0.369
Bi 0.663 0.705 0.905
Sb 0.424 0.941 0.339
Sb 0.129 0.783 0.941
Sb 0.064 0.521 0.500
F 0.823 0.248 0.963
F 0.985 0.924 0.110
F 0.318 0.173 0.797
F 0.341 0.804 0.959
F 0.042 0.722 0.397
F 0.193 0.948 0.336
F 0.288 0.496 0.531
F 0.684 0.473 0.290
F 0.646 0.548 0.756
F 0.830 0.565 0.469
F 0.930 0.649 0.682
F 0.571 0.272 0.755
F 0.964 0.218 0.182
F 0.879 0.487 0.010
F 0.406 0.112 0.199
F 0.912 0.769 0.936
F 0.284 0.637 0.776
F 0.561 0.515 0.070
F 0.806 0.994 0.640
F 0.663 0.911 0.341
F 0.543 0.795 0.173
F 0.592 0.996 0.910
F 0.301 0.068 0.511
F 0.838 0.252 0.483
F 0.169 0.608 0.078
F 0.559 0.160 0.532
F 0.192 0.403 0.323
F 0.566 0.888 0.697
F 0.448 0.753 0.470
F 0.041 0.349 0.629
F 0.099 0.952 0.799
F 0.653 0.231 0.247
Ge has 6 F at 1.70–1.84 Å; Bi has 7 to 9 F at 2.16–2.59 Å (uncounted ones from 2.60); Sb has 6 F at 1.83–1.94 Å.
Volume 14.89 Å³/atom. Energy 0.0 meV/atom.
By those neighbours, no two Ge share an anion; the Bi polyhedra share corners with one another and form isolated groups; no two Sb share an anion. All the bonds between cations and anions together form a three-dimensional network.

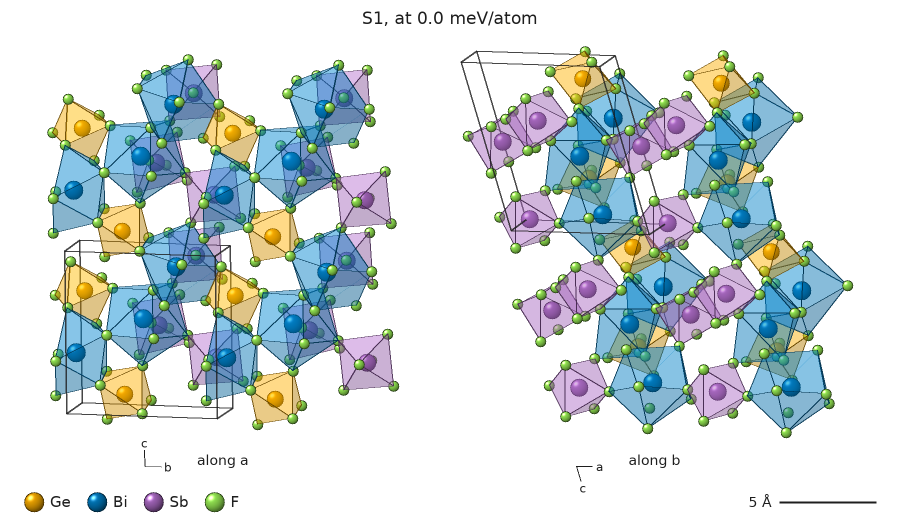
S1, at 0.0 meV/atom, seen along a (left) and along b (right), with its conventional cell outlined. Polyhedra are drawn round Ge, Bi and Sb.

S2, with 40 atoms in the cell that was calculated:
P1; a 8.109, b 9.276, c 9.410, α 79.4, β 64.6, γ 67.5
Ge 0.319 0.101 0.320
Ge 0.890 0.274 0.998
Bi 0.879 0.407 0.627
Bi 0.800 0.117 0.365
Bi 0.386 0.324 0.988
Sb 0.368 0.545 0.545
Sb 0.024 0.689 0.164
Sb 0.666 0.904 0.749
F 0.763 0.787 0.210
F 0.916 0.084 0.089
F 0.797 0.828 0.880
F 0.635 0.294 0.056
F 0.503 0.335 0.474
F 0.533 0.110 0.323
F 0.140 0.516 0.565
F 0.255 0.309 0.254
F 0.603 0.431 0.807
F 0.104 0.109 0.289
F 0.320 0.447 0.748
F 0.741 0.703 0.675
F 0.102 0.791 0.973
F 0.046 0.516 0.068
F 0.444 0.076 0.108
F 0.137 0.241 0.955
F 0.851 0.461 0.912
F 0.295 0.571 0.113
F 0.559 0.996 0.597
F 0.022 0.842 0.275
F 0.595 0.117 0.805
F 0.430 0.894 0.896
F 0.362 0.911 0.376
F 0.605 0.553 0.531
F 0.815 0.331 0.199
F 0.889 0.936 0.581
F 0.416 0.611 0.339
F 0.808 0.255 0.534
F 0.170 0.182 0.510
F 0.228 0.736 0.639
F 0.942 0.209 0.808
F 0.966 0.576 0.357
Ge has 6 F at 1.69–1.86 Å; Bi has 5 or 9 F at 2.10–2.64 Å (uncounted ones from 2.56); Sb has 6 F at 1.84–1.94 Å.
Volume 14.77 Å³/atom. Energy +0.2 meV/atom.
By those neighbours, no two Ge share an anion; the Bi polyhedra share corners with one another and form isolated groups; no two Sb share an anion. All the bonds between cations and anions together form a three-dimensional network.

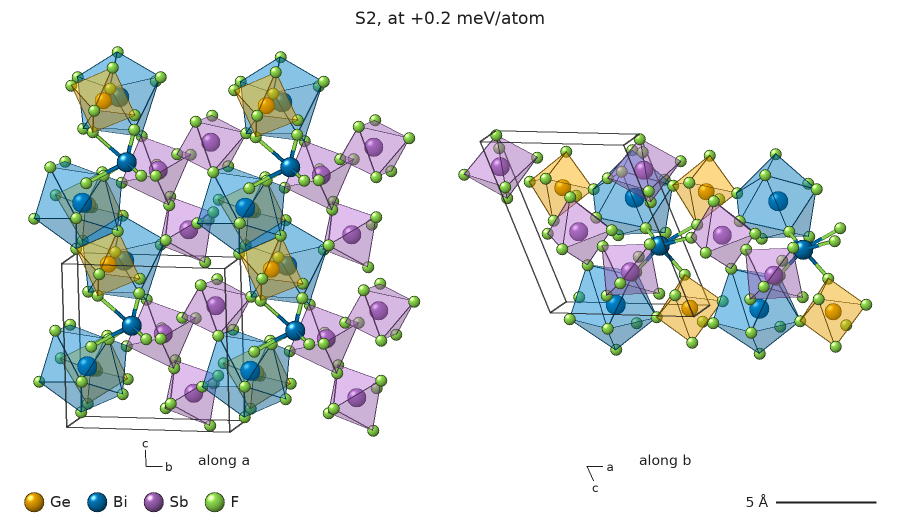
S2, at +0.2 meV/atom, seen along a (left) and along b (right), with its conventional cell outlined. Polyhedra are drawn round Ge, Bi and Sb where four to nine neighbours enclose it.

S3, with 40 atoms in the cell that was calculated:
P1; a 8.079, b 9.213, c 9.625, α 77.5, β 66.2, γ 64.8
Ge 0.165 0.552 0.439
Ge 0.181 0.660 0.774
Bi 0.732 0.455 0.446
Bi 0.101 0.138 0.592
Bi 0.238 0.384 0.058
Sb 0.606 0.052 0.691
Sb 0.842 0.226 0.059
Sb 0.468 0.908 0.261
F 0.225 0.837 0.700
F 0.954 0.131 0.868
F 0.470 0.756 0.164
F 0.090 0.233 0.022
F 0.184 0.364 0.550
F 0.345 0.106 0.708
F 0.407 0.518 0.408
F 0.514 0.203 0.836
F 0.945 0.501 0.190
F 0.812 0.332 0.651
F 0.251 0.442 0.272
F 0.576 0.746 0.396
F 0.258 0.622 0.941
F 0.161 0.464 0.844
F 0.589 0.895 0.845
F 0.596 0.229 0.089
F 0.744 0.317 0.248
F 0.943 0.757 0.878
F 0.433 0.066 0.382
F 0.869 0.018 0.662
F 0.345 0.081 0.145
F 0.713 0.900 0.137
F 0.701 0.914 0.539
F 0.913 0.569 0.482
F 0.777 0.427 0.962
F 0.216 0.932 0.411
F 0.098 0.649 0.618
F 0.023 0.250 0.388
F 0.618 0.226 0.542
F 0.110 0.734 0.343
F 0.930 0.027 0.153
F 0.430 0.550 0.666
Ge has 6 F at 1.70–1.91 Å; Bi has 5 to 9 F at 2.09–2.59 Å (uncounted ones from 2.60); Sb has 6 F at 1.83–1.92 Å.
Volume 14.80 Å³/atom. Energy +2.1 meV/atom.
By those neighbours, the Ge polyhedra share corners with one another and form isolated groups; the Bi polyhedra share corners and edges with one another and form isolated groups; no two Sb share an anion. All the bonds between cations and anions together form a three-dimensional network.

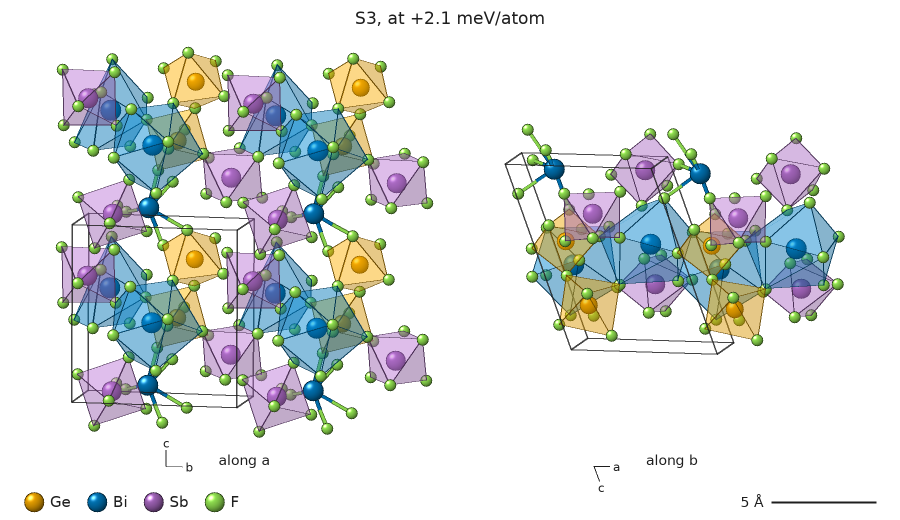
S3, at +2.1 meV/atom, seen along a (left) and along b (right), with its conventional cell outlined. Polyhedra are drawn round Ge, Bi and Sb where four to nine neighbours enclose it.

S4, with 40 atoms in the cell that was calculated:
P1; a 8.114, b 8.793, c 9.329, α 81.4, β 66.3, γ 79.2
Ge 0.260 0.113 0.335
Ge 0.873 0.269 0.996
Bi 0.883 0.421 0.624
Bi 0.758 0.121 0.369
Bi 0.390 0.299 0.973
Sb 0.408 0.551 0.538
Sb 0.042 0.695 0.173
Sb 0.679 0.886 0.752
F 0.842 0.661 0.141
F 0.851 0.082 0.103
F 0.793 0.882 0.888
F 0.626 0.286 0.054
F 0.509 0.366 0.434
F 0.471 0.105 0.353
F 0.181 0.527 0.538
F 0.277 0.311 0.237
F 0.615 0.425 0.806
F 0.049 0.132 0.290
F 0.351 0.409 0.723
F 0.816 0.696 0.671
F 0.107 0.840 0.002
F 0.188 0.529 0.038
F 0.377 0.064 0.132
F 0.110 0.238 0.958
F 0.884 0.456 0.899
F 0.240 0.707 0.217
F 0.573 0.923 0.600
F 0.895 0.851 0.315
F 0.552 0.091 0.812
F 0.490 0.787 0.892
F 0.227 0.930 0.418
F 0.636 0.566 0.545
F 0.822 0.333 0.188
F 0.861 0.987 0.588
F 0.477 0.668 0.349
F 0.775 0.276 0.529
F 0.130 0.211 0.508
F 0.299 0.712 0.667
F 0.904 0.204 0.813
F 0.979 0.541 0.348
Ge has 6 F at 1.69–1.88 Å; Bi has 8 F at 2.13–2.62 Å (uncounted ones from 2.63); Sb has 6 F at 1.83–1.95 Å.
Volume 14.91 Å³/atom. Energy +2.2 meV/atom.
By those neighbours, no two Ge share an anion; the Bi polyhedra share corners with one another and form isolated groups; no two Sb share an anion. All the bonds between cations and anions together form a three-dimensional network.

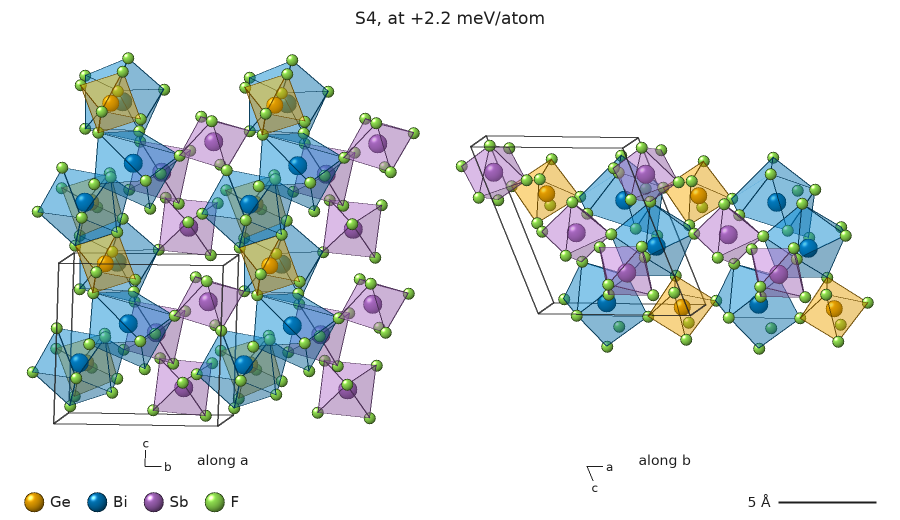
S4, at +2.2 meV/atom, seen along a (left) and along b (right), with its conventional cell outlined. Polyhedra are drawn round Ge, Bi and Sb.

S5, with 40 atoms in the cell that was calculated:
P1; a 8.141, b 8.890, c 9.560, α 87.2, β 65.1, γ 75.7
Ge 0.400 0.896 0.327
Ge 0.137 0.702 0.001
Bi 0.499 0.594 0.606
Bi 0.878 0.865 0.360
Bi 0.637 0.715 0.971
Sb 0.040 0.455 0.568
Sb 0.762 0.296 0.175
Sb 0.607 0.116 0.737
F 0.972 0.363 0.141
F 0.039 0.894 0.099
F 0.371 0.108 0.879
F 0.342 0.698 0.039
F 0.982 0.667 0.517
F 0.185 0.864 0.338
F 0.234 0.778 0.817
F 0.518 0.701 0.239
F 0.805 0.433 0.583
F 0.636 0.914 0.293
F 0.913 0.547 0.774
F 0.520 0.288 0.642
F 0.887 0.159 0.002
F 0.696 0.460 0.053
F 0.464 0.943 0.125
F 0.918 0.719 0.991
F 0.243 0.517 0.912
F 0.537 0.249 0.222
F 0.852 0.080 0.579
F 0.819 0.139 0.304
F 0.707 0.933 0.822
F 0.647 0.247 0.857
F 0.301 0.079 0.408
F 0.635 0.434 0.358
F 0.031 0.646 0.198
F 0.588 0.978 0.599
F 0.151 0.392 0.362
F 0.714 0.685 0.444
F 0.365 0.806 0.509
F 0.083 0.267 0.651
F 0.592 0.688 0.756
F 0.258 0.499 0.562
Ge has 6 F at 1.68–1.86 Å; Bi has 7 or 8 F at 2.10–2.51 Å; Sb has 6 F at 1.83–1.94 Å.
Volume 15.16 Å³/atom. Energy +2.3 meV/atom.
By those neighbours, no two Ge share an anion; the Bi polyhedra share corners with one another and form isolated groups; no two Sb share an anion. All the bonds between cations and anions together form a three-dimensional network.

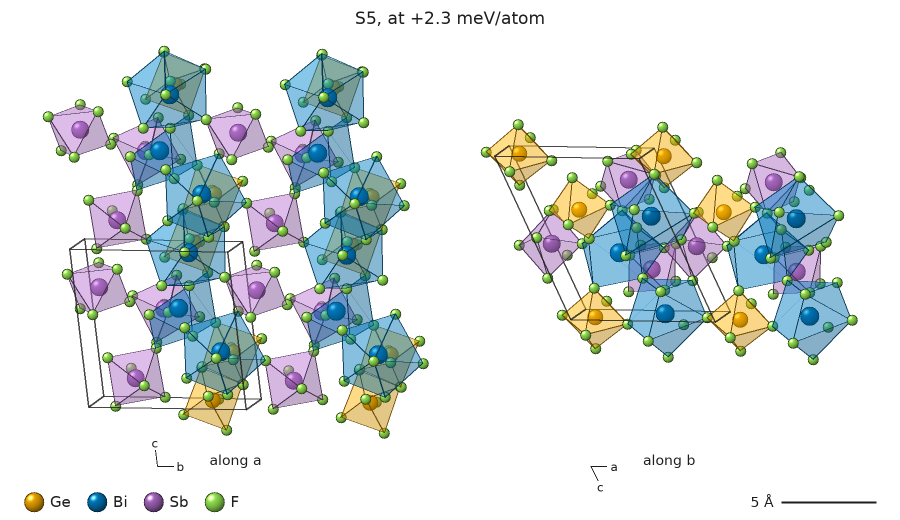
S5, at +2.3 meV/atom, seen along a (left) and along b (right), with its conventional cell outlined. Polyhedra are drawn round Ge, Bi and Sb.

S6, with 40 atoms in the cell that was calculated:
P1; a 8.122, b 8.755, c 9.288, α 84.3, β 68.4, γ 75.5
Ge 0.707 0.696 0.906
Ge 0.190 0.011 0.739
Bi 0.040 0.385 0.606
Bi 0.218 0.637 0.879
Bi 0.716 0.042 0.711
Sb 0.594 0.432 0.452
Sb 0.005 0.815 0.325
Sb 0.330 0.269 0.111
F 0.248 0.818 0.245
F 0.167 0.918 0.922
F 0.246 0.097 0.098
F 0.414 0.022 0.707
F 0.489 0.469 0.670
F 0.511 0.694 0.863
F 0.807 0.468 0.471
F 0.810 0.764 0.710
F 0.198 0.097 0.556
F 0.922 0.708 0.932
F 0.656 0.214 0.508
F 0.150 0.322 0.308
F 0.931 0.990 0.216
F 0.970 0.953 0.489
F 0.627 0.906 0.945
F 0.956 0.991 0.784
F 0.829 0.250 0.683
F 0.764 0.805 0.429
F 0.395 0.462 0.093
F 0.043 0.677 0.164
F 0.506 0.225 0.903
F 0.502 0.165 0.193
F 0.628 0.635 0.092
F 0.378 0.381 0.457
F 0.260 0.810 0.670
F 0.169 0.390 0.008
F 0.507 0.641 0.416
F 0.154 0.520 0.720
F 0.816 0.499 0.823
F 0.723 0.373 0.249
F 0.101 0.213 0.805
F 0.068 0.634 0.444
Ge has 6 F at 1.68–1.87 Å; Bi has 8 F at 2.15–2.57 Å (uncounted ones from 2.64); Sb has 6 F at 1.83–1.94 Å.
Volume 14.86 Å³/atom. Energy +2.8 meV/atom.
By those neighbours, no two Ge share an anion; the Bi polyhedra share corners with one another and form isolated groups; no two Sb share an anion. All the bonds between cations and anions together form a three-dimensional network.

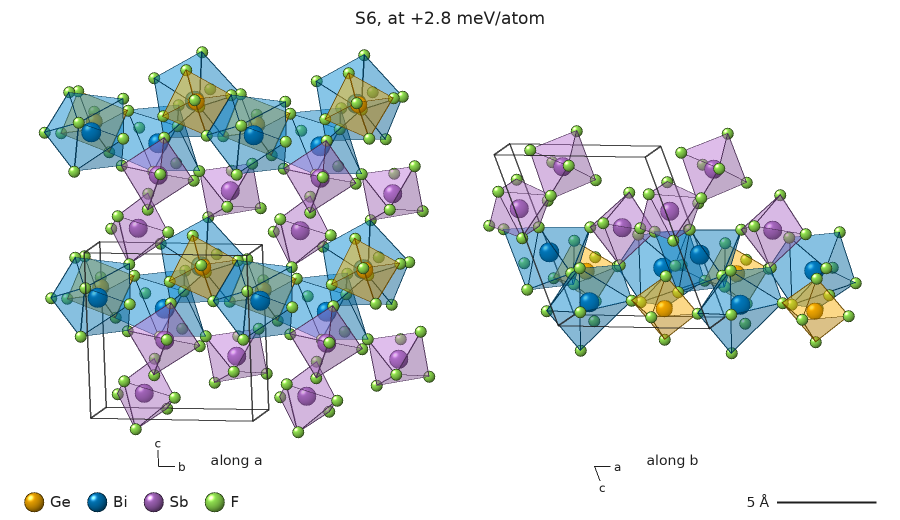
S6, at +2.8 meV/atom, seen along a (left) and along b (right), with its conventional cell outlined. Polyhedra are drawn round Ge, Bi and Sb.

S7, with 40 atoms in the cell that was calculated:
P1; a 8.450, b 8.505, c 9.521, α 64.4, β 69.9, γ 87.3
Ge 0.604 0.385 0.316
Ge 0.905 0.289 0.995
Bi 0.290 0.280 0.130
Bi 0.651 0.920 0.133
Bi 0.463 0.109 0.734
Sb 0.550 0.640 0.680
Sb 0.138 0.766 0.212
Sb 0.000 0.065 0.646
F 0.378 0.220 0.914
F 0.032 0.645 0.438
F 0.104 0.172 0.407
F 0.044 0.855 0.638
F 0.935 0.491 0.834
F 0.744 0.204 0.945
F 0.174 0.566 0.173
F 0.133 0.988 0.217
F 0.980 0.286 0.633
F 0.825 0.082 0.183
F 0.568 0.959 0.929
F 0.246 0.897 0.974
F 0.578 0.763 0.451
F 0.066 0.191 0.905
F 0.930 0.782 0.179
F 0.352 0.762 0.234
F 0.784 0.065 0.627
F 0.219 0.080 0.662
F 0.719 0.367 0.121
F 0.569 0.152 0.439
F 0.758 0.737 0.642
F 0.465 0.393 0.504
F 0.638 0.441 0.662
F 0.501 0.519 0.918
F 0.418 0.369 0.267
F 0.451 0.076 0.206
F 0.786 0.398 0.355
F 0.459 0.835 0.720
F 0.628 0.615 0.192
F 0.328 0.557 0.731
F 0.033 0.345 0.087
F 0.896 0.943 0.881
Ge has 6 F at 1.69–1.91 Å; Bi has 7 or 8 F at 2.18–2.62 Å (uncounted ones from 2.67); Sb has 6 F at 1.83–1.94 Å.
Volume 14.39 Å³/atom. Energy +3.1 meV/atom.
By those neighbours, the Ge polyhedra share corners with one another and form isolated groups; the Bi polyhedra share corners with one another and form isolated groups; no two Sb share an anion. All the bonds between cations and anions together form a three-dimensional network.

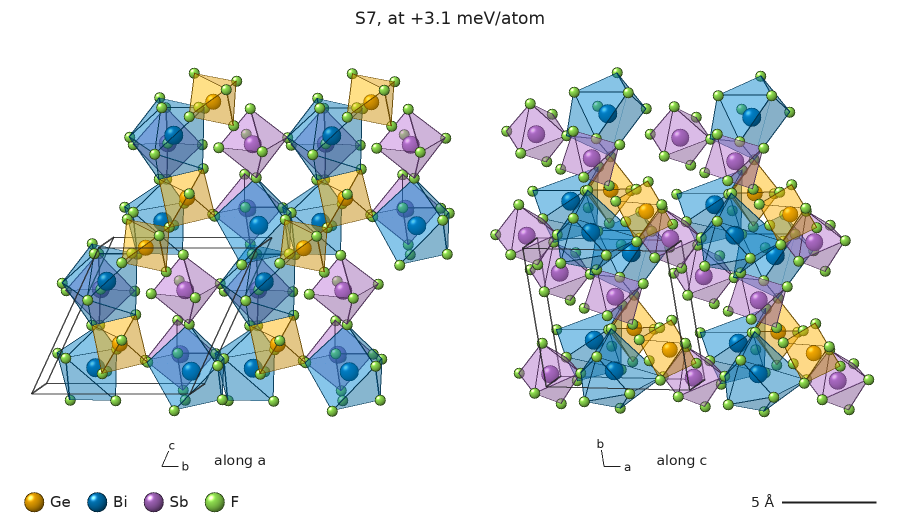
S7, at +3.1 meV/atom, seen along a (left) and along c (right), with its conventional cell outlined. Polyhedra are drawn round Ge, Bi and Sb.

S8, with 40 atoms in the cell that was calculated:
P1; a 8.397, b 9.181, c 9.320, α 75.8, β 71.8, γ 66.3
Ge 0.734 0.389 0.187
Ge 0.691 0.083 0.689
Bi 0.537 0.489 0.611
Bi 0.863 0.000 0.325
Bi 0.643 0.654 0.878
Sb 0.416 0.931 0.282
Sb 0.115 0.751 0.933
Sb 0.050 0.489 0.512
F 0.859 0.386 0.996
F 0.986 0.909 0.067
F 0.482 0.245 0.734
F 0.333 0.759 0.954
F 0.008 0.695 0.394
F 0.191 0.933 0.273
F 0.263 0.589 0.804
F 0.250 0.507 0.545
F 0.822 0.509 0.489
F 0.591 0.394 0.374
F 0.909 0.606 0.682
F 0.634 0.442 0.817
F 0.918 0.231 0.269
F 0.787 0.545 0.203
F 0.391 0.125 0.158
F 0.908 0.736 0.912
F 0.547 0.710 0.672
F 0.541 0.511 0.112
F 0.896 0.950 0.581
F 0.651 0.905 0.295
F 0.525 0.828 0.107
F 0.761 0.065 0.848
F 0.313 0.024 0.458
F 0.773 0.245 0.590
F 0.127 0.593 0.099
F 0.626 0.097 0.505
F 0.176 0.383 0.346
F 0.597 0.931 0.766
F 0.449 0.726 0.401
F 0.064 0.304 0.649
F 0.127 0.904 0.765
F 0.695 0.204 0.185
Ge has 6 F at 1.70–1.91 Å; Bi has 6 to 9 F at 2.17–2.60 Å (uncounted ones from 2.62); Sb has 6 F at 1.83–1.94 Å.
Volume 15.48 Å³/atom. Energy +3.3 meV/atom.
By those neighbours, no two Ge share an anion; the Bi polyhedra share edges with one another and form isolated groups; no two Sb share an anion. All the bonds between cations and anions together form a three-dimensional network.

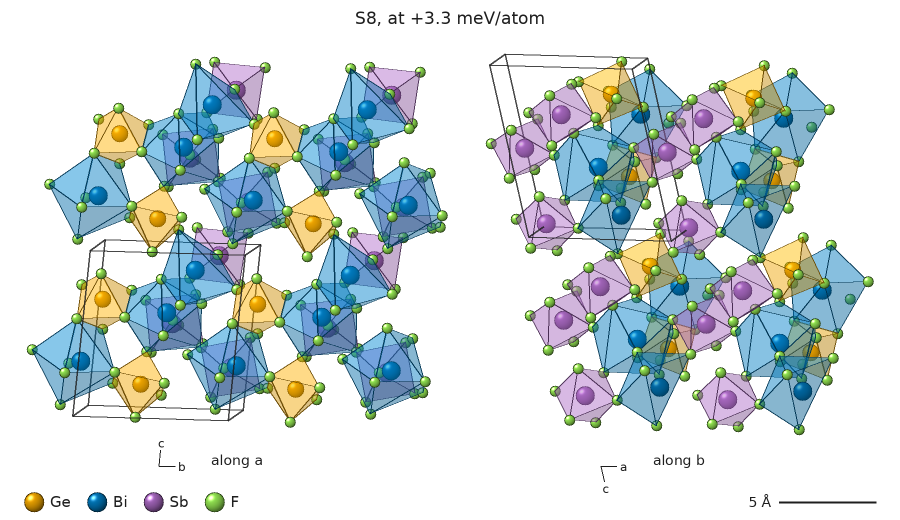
S8, at +3.3 meV/atom, seen along a (left) and along b (right), with its conventional cell outlined. Polyhedra are drawn round Ge, Bi and Sb.

S9, with 40 atoms in the cell that was calculated:
P1; a 8.370, b 9.099, c 9.255, α 110.9, β 100.2, γ 110.7
Ge 0.030 0.512 0.608
Ge 0.410 0.846 0.008
Bi 0.636 0.316 0.162
Bi 0.141 0.717 0.222
Bi 0.745 0.622 0.900
Sb 0.417 0.192 0.554
Sb 0.051 0.196 0.045
Sb 0.673 0.783 0.499
F 0.968 0.546 0.971
F 0.290 0.217 0.082
F 0.159 0.614 0.520
F 0.052 0.210 0.852
F 0.818 0.197 0.022
F 0.243 0.651 0.810
F 0.227 0.879 0.072
F 0.632 0.665 0.632
F 0.826 0.389 0.432
F 0.709 0.989 0.669
F 0.580 0.785 0.954
F 0.422 0.706 0.418
F 0.672 0.330 0.680
F 0.157 0.448 0.156
F 0.613 0.441 0.994
F 0.388 0.111 0.709
F 0.368 0.701 0.102
F 0.427 0.980 0.911
F 0.456 0.278 0.400
F 0.577 0.037 0.188
F 0.609 0.548 0.321
F 0.937 0.948 0.937
F 0.402 0.397 0.684
F 0.056 0.199 0.246
F 0.454 0.002 0.428
F 0.170 0.047 0.427
F 0.915 0.788 0.151
F 0.898 0.529 0.240
F 0.031 0.334 0.619
F 0.913 0.817 0.556
F 0.709 0.871 0.350
F 0.940 0.632 0.723
Ge has 5 or 6 F at 1.67–1.95 Å; Bi has 6 F at 2.12–2.52 Å (uncounted ones from 2.58); Sb has 6 F at 1.84–1.98 Å.
Volume 14.43 Å³/atom. Energy +3.4 meV/atom.
By those neighbours, the Ge polyhedra share corners with one another and form isolated groups; the Bi polyhedra share corners and edges with one another and form isolated groups; no two Sb share an anion. All the bonds between cations and anions together form a three-dimensional network.

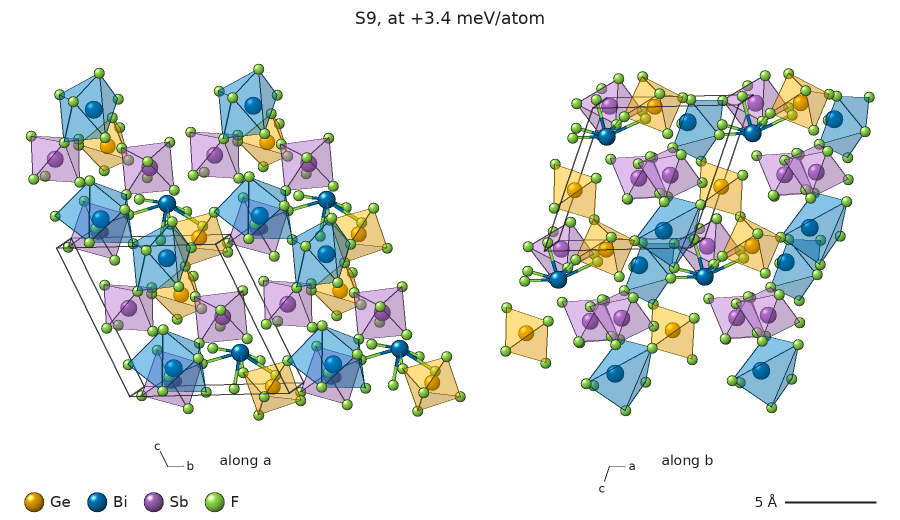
S9, at +3.4 meV/atom, seen along a (left) and along b (right), with its conventional cell outlined. Polyhedra are drawn round Ge, Bi and Sb where four to nine neighbours enclose it.

S10, with 40 atoms in the cell that was calculated:
P1; a 8.310, b 9.209, c 9.291, α 79.4, β 71.1, γ 65.7
Ge 0.869 0.329 0.895
Ge 0.321 0.107 0.191
Bi 0.944 0.447 0.443
Bi 0.096 0.061 0.638
Bi 0.653 0.661 0.085
Sb 0.657 0.933 0.641
Sb 0.110 0.752 0.052
Sb 0.380 0.541 0.513
F 0.874 0.226 0.066
F 0.103 0.912 0.892
F 0.264 0.084 0.041
F 0.881 0.763 0.032
F 0.894 0.918 0.636
F 0.823 0.187 0.818
F 0.154 0.570 0.482
F 0.863 0.442 0.711
F 0.788 0.540 0.253
F 0.601 0.530 0.545
F 0.423 0.673 0.328
F 0.113 0.284 0.245
F 0.106 0.211 0.801
F 0.633 0.460 0.969
F 0.549 0.102 0.764
F 0.334 0.751 0.063
F 0.108 0.591 0.209
F 0.924 0.482 0.943
F 0.891 0.231 0.519
F 0.260 0.736 0.609
F 0.659 0.792 0.819
F 0.525 0.923 0.155
F 0.660 0.056 0.460
F 0.184 0.253 0.511
F 0.236 0.598 0.913
F 0.242 0.010 0.362
F 0.335 0.416 0.687
F 0.452 0.211 0.178
F 0.768 0.747 0.530
F 0.510 0.374 0.385
F 0.980 0.902 0.198
F 0.422 0.937 0.650
Ge has 5 or 6 F at 1.68–1.83 Å; Bi has 7 or 8 F at 2.10–2.57 Å (uncounted ones from 2.53); Sb has 6 F at 1.84–1.93 Å.
Volume 15.30 Å³/atom. Energy +3.4 meV/atom.
By those neighbours, no two Ge share an anion; the Bi polyhedra share corners and edges with one another and form isolated groups; no two Sb share an anion. All the bonds between cations and anions together form a three-dimensional network.

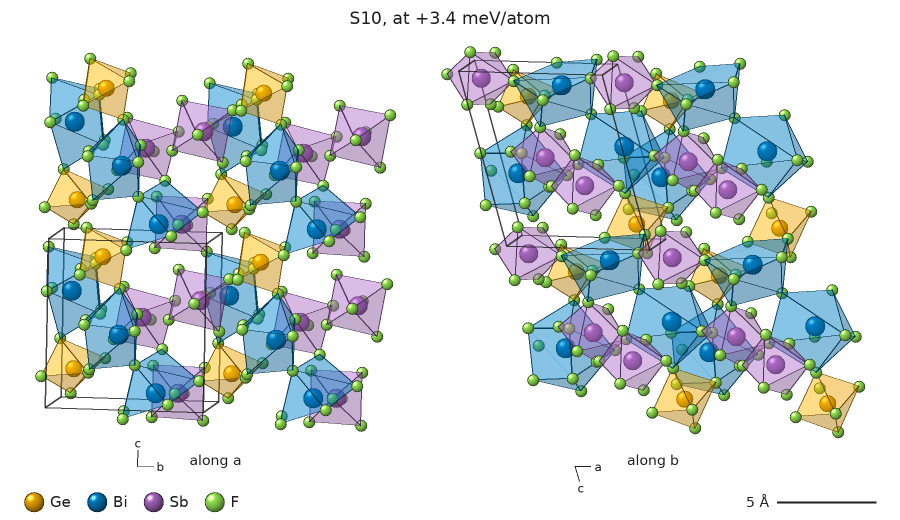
S10, at +3.4 meV/atom, seen along a (left) and along b (right), with its conventional cell outlined. Polyhedra are drawn round Ge, Bi and Sb.

S11, with 40 atoms in the cell that was calculated:
P1; a 8.441, b 8.835, c 8.903, α 102.7, β 92.5, γ 113.9
Ge 0.327 0.691 0.582
Ge 0.678 0.982 0.909
Bi 0.588 0.844 0.302
Bi 0.955 0.892 0.680
Bi 0.103 0.272 0.422
Sb 0.650 0.340 0.499
Sb 0.042 0.775 0.192
Sb 0.303 0.338 0.005
F 0.843 0.063 0.333
F 0.954 0.541 0.147
F 0.458 0.564 0.125
F 0.428 0.248 0.103
F 0.539 0.069 0.876
F 0.507 0.778 0.740
F 0.275 0.799 0.214
F 0.809 0.760 0.179
F 0.158 0.420 0.926
F 0.788 0.842 0.885
F 0.082 0.119 0.592
F 0.131 0.020 0.250
F 0.740 0.561 0.637
F 0.804 0.047 0.749
F 0.052 0.783 0.986
F 0.042 0.801 0.409
F 0.431 0.361 0.842
F 0.175 0.324 0.178
F 0.562 0.875 0.046
F 0.449 0.610 0.453
F 0.619 0.237 0.660
F 0.150 0.569 0.423
F 0.884 0.351 0.516
F 0.570 0.120 0.354
F 0.425 0.879 0.511
F 0.758 0.830 0.489
F 0.247 0.496 0.645
F 0.412 0.305 0.479
F 0.200 0.776 0.690
F 0.697 0.444 0.338
F 0.838 0.144 0.049
F 0.141 0.108 0.898
Ge has 6 F at 1.69–2.03 Å; Bi has 5 to 9 F at 2.13–2.62 Å (uncounted ones from 2.61); Sb has 6 F at 1.83–1.93 Å.
Volume 14.64 Å³/atom. Energy +3.7 meV/atom.
By those neighbours, the Ge polyhedra share corners with one another and form isolated groups; the Bi polyhedra share corners with one another and form isolated groups; no two Sb share an anion. All the bonds between cations and anions together form a three-dimensional network.

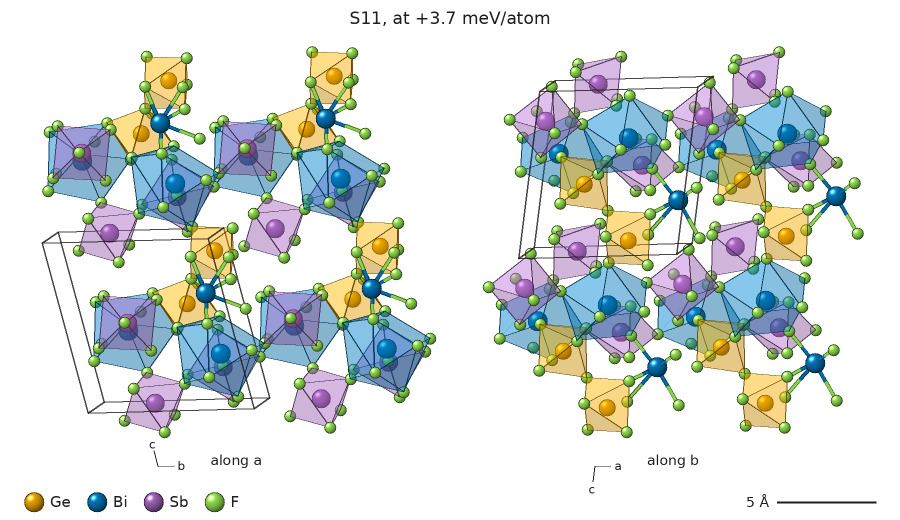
S11, at +3.7 meV/atom, seen along a (left) and along b (right), with its conventional cell outlined. Polyhedra are drawn round Ge, Bi and Sb where four to nine neighbours enclose it.

S12, with 40 atoms in the cell that was calculated:
P1; a 8.088, b 9.197, c 9.493, α 63.3, β 72.5, γ 88.4
Ge 0.219 0.186 0.337
Ge 0.414 0.109 0.061
Bi 0.219 0.679 0.159
Bi 0.898 0.047 0.150
Bi 0.038 0.834 0.821
Sb 0.567 0.839 0.678
Sb 0.690 0.541 0.282
Sb 0.088 0.446 0.693
F 0.203 0.117 0.028
F 0.915 0.547 0.303
F 0.201 0.594 0.465
F 0.886 0.429 0.647
F 0.602 0.097 0.124
F 0.282 0.007 0.294
F 0.579 0.422 0.506
F 0.034 0.173 0.276
F 0.278 0.474 0.752
F 0.793 0.674 0.042
F 0.115 0.613 0.000
F 0.479 0.557 0.233
F 0.905 0.983 0.959
F 0.524 0.220 0.856
F 0.676 0.745 0.284
F 0.735 0.362 0.241
F 0.011 0.631 0.728
F 0.159 0.261 0.674
F 0.419 0.905 0.088
F 0.027 0.832 0.244
F 0.607 0.645 0.669
F 0.174 0.379 0.320
F 0.339 0.826 0.660
F 0.208 0.894 0.930
F 0.466 0.714 0.916
F 0.358 0.285 0.107
F 0.091 0.058 0.544
F 0.783 0.854 0.714
F 0.404 0.186 0.388
F 0.679 0.951 0.444
F 0.528 0.034 0.685
F 0.959 0.311 0.927
Ge has 6 F at 1.68–1.92 Å; Bi has 6 to 9 F at 2.13–2.60 Å (uncounted ones from 2.57); Sb has 6 F at 1.83–1.94 Å.
Volume 14.92 Å³/atom. Energy +3.8 meV/atom.
By those neighbours, the Ge polyhedra share edges with one another and form isolated groups; the Bi polyhedra share corners and edges with one another and form isolated groups; no two Sb share an anion. All the bonds between cations and anions together form a three-dimensional network.

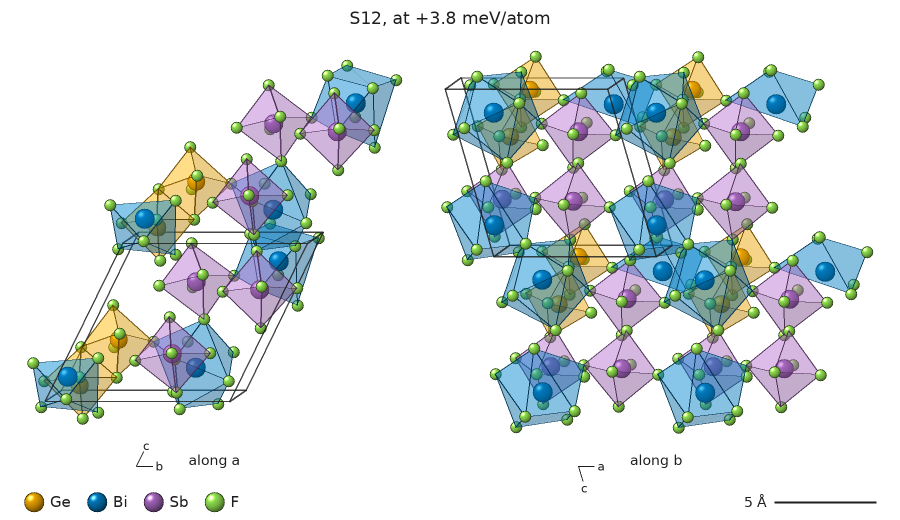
S12, at +3.8 meV/atom, seen along a (left) and along b (right), with its conventional cell outlined. Polyhedra are drawn round Ge, Bi and Sb.

S13, with 40 atoms in the cell that was calculated:
P1; a 8.356, b 8.855, c 9.547, α 117.6, β 108.6, γ 95.4
Ge 0.680 0.968 0.521
Ge 0.990 0.412 0.845
Bi 0.193 0.576 0.281
Bi 0.290 0.140 0.635
Bi 0.969 0.763 0.661
Sb 0.605 0.393 0.166
Sb 0.044 0.052 0.196
Sb 0.484 0.699 0.777
F 0.211 0.860 0.433
F 0.132 0.293 0.266
F 0.484 0.254 0.917
F 0.824 0.059 0.081
F 0.957 0.825 0.146
F 0.804 0.449 0.878
F 0.866 0.184 0.649
F 0.701 0.691 0.762
F 0.503 0.769 0.412
F 0.571 0.788 0.010
F 0.144 0.615 0.042
F 0.433 0.459 0.720
F 0.713 0.527 0.414
F 0.032 0.144 0.418
F 0.050 0.620 0.459
F 0.823 0.389 0.153
F 0.960 0.506 0.714
F 0.035 0.319 0.980
F 0.383 0.408 0.181
F 0.176 0.354 0.798
F 0.380 0.587 0.527
F 0.771 0.951 0.707
F 0.569 0.187 0.169
F 0.278 0.076 0.328
F 0.614 0.592 0.150
F 0.161 0.997 0.725
F 0.091 0.967 0.996
F 0.552 0.101 0.618
F 0.627 0.998 0.351
F 0.494 0.913 0.783
F 0.253 0.700 0.771
F 0.841 0.849 0.467
Ge has 6 F at 1.69–1.91 Å; Bi has 7 or 8 F at 2.13–2.59 Å (uncounted ones from 2.60); Sb has 6 F at 1.83–1.94 Å.
Volume 14.20 Å³/atom. Energy +3.9 meV/atom.
By those neighbours, the Ge polyhedra share corners with one another and form isolated groups; the Bi polyhedra share corners with one another and form isolated groups; no two Sb share an anion. All the bonds between cations and anions together form a three-dimensional network.

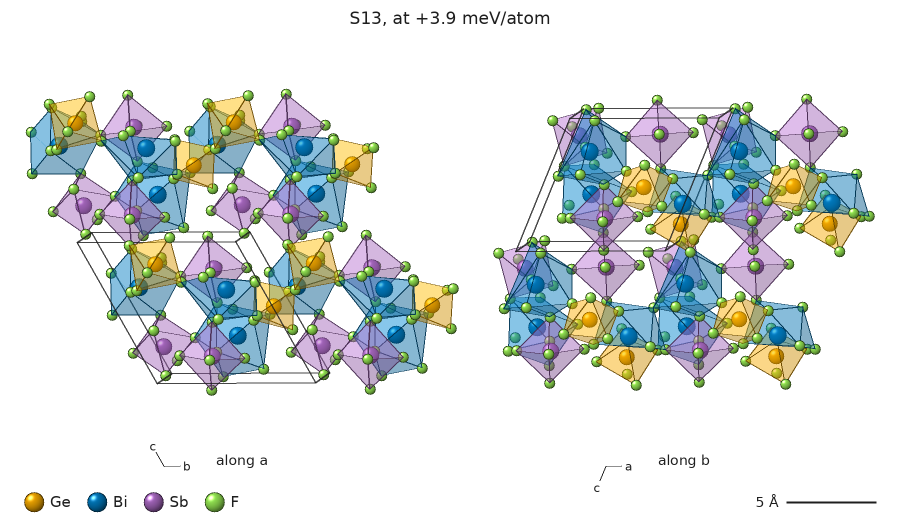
S13, at +3.9 meV/atom, seen along a (left) and along b (right), with its conventional cell outlined. Polyhedra are drawn round Ge, Bi and Sb.

S14, with 40 atoms in the cell that was calculated:
P1; a 7.906, b 9.243, c 9.346, α 102.3, β 111.8, γ 104.5
Ge 0.644 0.467 0.340
Ge 0.441 0.151 0.064
Bi 0.353 0.737 0.175
Bi 0.080 0.350 0.175
Bi 0.769 0.514 0.816
Sb 0.283 0.550 0.709
Sb 0.933 0.902 0.220
Sb 0.744 0.052 0.666
F 0.223 0.465 0.056
F 0.175 0.893 0.228
F 0.536 0.943 0.449
F 0.562 0.999 0.743
F 0.673 0.169 0.081
F 0.592 0.254 0.311
F 0.999 0.846 0.405
F 0.187 0.611 0.286
F 0.906 0.118 0.574
F 0.871 0.944 0.025
F 0.845 0.410 0.997
F 0.696 0.902 0.219
F 0.243 0.167 0.107
F 0.318 0.113 0.860
F 0.058 0.122 0.330
F 0.804 0.683 0.074
F 0.686 0.247 0.664
F 0.807 0.873 0.674
F 0.387 0.960 0.074
F 0.412 0.430 0.348
F 0.413 0.407 0.768
F 0.624 0.647 0.316
F 0.063 0.439 0.726
F 0.067 0.672 0.952
F 0.409 0.664 0.939
F 0.516 0.375 0.111
F 0.757 0.527 0.556
F 0.523 0.652 0.708
F 0.862 0.492 0.330
F 0.177 0.424 0.488
F 0.191 0.707 0.666
F 0.942 0.177 0.881
Ge has 6 F at 1.69–2.03 Å; Bi has 5 to 9 F at 2.09–2.58 Å (uncounted ones from 2.57); Sb has 6 F at 1.84–1.97 Å.
Volume 14.42 Å³/atom. Energy +4.0 meV/atom.
By those neighbours, the Ge polyhedra share edges with one another and form isolated groups; the Bi polyhedra share corners and edges with one another and form isolated groups; no two Sb share an anion. All the bonds between cations and anions together form a three-dimensional network.

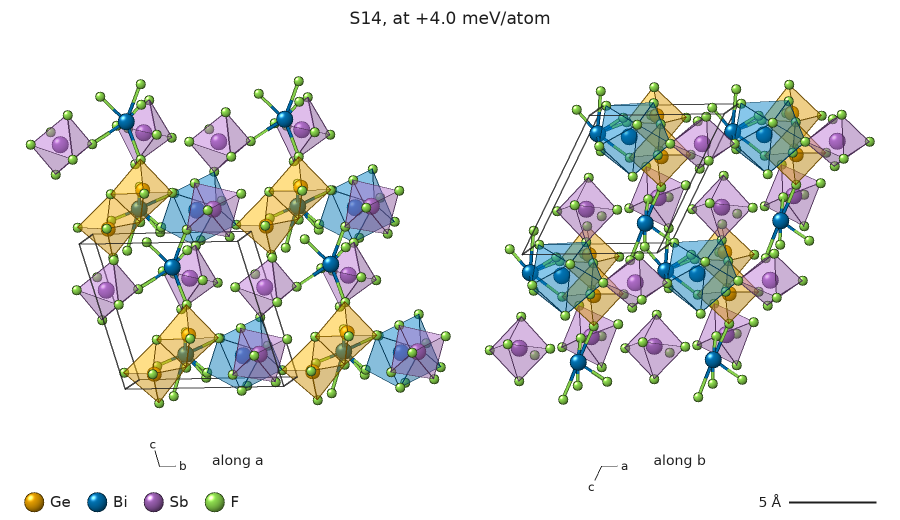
S14, at +4.0 meV/atom, seen along a (left) and along b (right), with its conventional cell outlined. Polyhedra are drawn round Ge, Bi and Sb where four to nine neighbours enclose it.

S15, with 40 atoms in the cell that was calculated:
P1; a 7.900, b 9.449, c 9.478, α 64.7, β 76.2, γ 67.4
Ge 0.284 0.290 0.554
Ge 0.390 0.015 0.865
Bi 0.200 0.177 0.215
Bi 0.826 0.164 0.610
Bi 0.017 0.789 0.519
Sb 0.574 0.713 0.459
Sb 0.729 0.258 0.048
Sb 0.037 0.697 0.971
F 0.083 0.954 0.583
F 0.980 0.245 0.055
F 0.132 0.459 0.062
F 0.816 0.676 0.077
F 0.586 0.080 0.807
F 0.272 0.266 0.758
F 0.672 0.484 0.960
F 0.773 0.988 0.539
F 0.261 0.696 0.856
F 0.806 0.029 0.124
F 0.920 0.925 0.860
F 0.484 0.266 0.049
F 0.065 0.257 0.602
F 0.510 0.813 0.912
F 0.787 0.257 0.842
F 0.675 0.253 0.251
F 0.979 0.668 0.798
F 0.106 0.715 0.134
F 0.364 0.041 0.045
F 0.951 0.249 0.364
F 0.612 0.722 0.640
F 0.299 0.275 0.371
F 0.344 0.677 0.554
F 0.109 0.954 0.303
F 0.445 0.946 0.381
F 0.389 0.062 0.647
F 0.175 0.503 0.493
F 0.802 0.754 0.376
F 0.506 0.307 0.518
F 0.700 0.483 0.533
F 0.529 0.707 0.281
F 0.169 0.013 0.892
Ge has 5 or 6 F at 1.68–1.93 Å; Bi has 5 to 9 F at 2.14–2.62 Å (uncounted ones from 2.60); Sb has 6 F at 1.84–1.96 Å.
Volume 14.71 Å³/atom. Energy +4.6 meV/atom.
By those neighbours, the Ge polyhedra share corners with one another and form isolated groups; the Bi polyhedra share corners and edges with one another and form isolated groups; no two Sb share an anion. All the bonds between cations and anions together form a three-dimensional network.

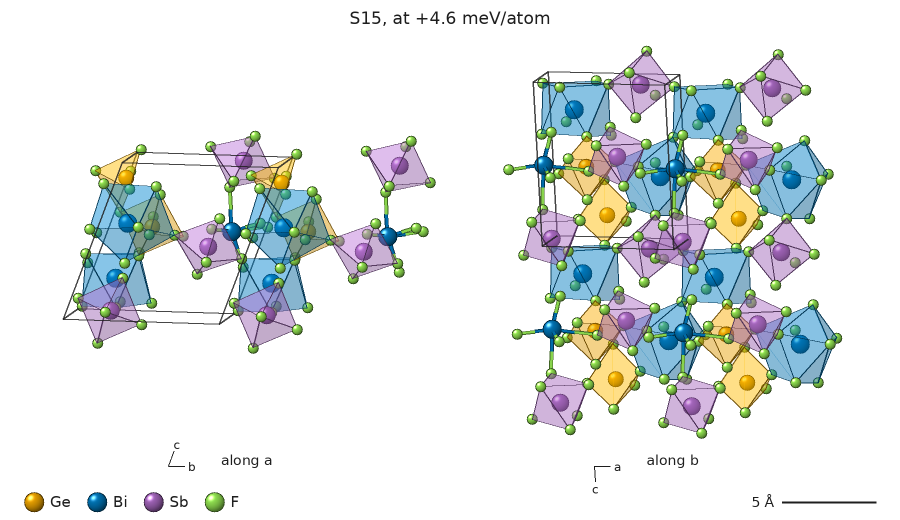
S15, at +4.6 meV/atom, seen along a (left) and along b (right), with its conventional cell outlined. Polyhedra are drawn round Ge, Bi and Sb where four to nine neighbours enclose it.

S16, with 40 atoms in the cell that was calculated:
P1; a 8.300, b 8.921, c 9.677, α 75.7, β 67.8, γ 66.6
Ge 0.777 0.375 0.184
Ge 0.610 0.081 0.716
Bi 0.563 0.543 0.576
Bi 0.807 0.934 0.380
Bi 0.670 0.642 0.931
Sb 0.351 0.968 0.272
Sb 0.127 0.748 0.941
Sb 0.099 0.457 0.538
F 0.751 0.179 0.211
F 0.978 0.781 0.143
F 0.383 0.191 0.793
F 0.337 0.735 0.988
F 0.058 0.667 0.422
F 0.141 0.943 0.260
F 0.283 0.489 0.586
F 0.776 0.583 0.153
F 0.610 0.525 0.788
F 0.675 0.754 0.504
F 0.924 0.583 0.698
F 0.667 0.269 0.635
F 0.973 0.289 0.235
F 0.881 0.379 0.982
F 0.337 0.160 0.145
F 0.930 0.748 0.889
F 0.283 0.721 0.736
F 0.562 0.474 0.129
F 0.844 0.968 0.589
F 0.579 0.966 0.281
F 0.496 0.851 0.102
F 0.696 0.051 0.860
F 0.216 0.061 0.449
F 0.891 0.449 0.498
F 0.196 0.523 0.983
F 0.563 0.092 0.534
F 0.267 0.363 0.367
F 0.577 0.883 0.767
F 0.401 0.758 0.388
F 0.104 0.267 0.666
F 0.071 0.972 0.893
F 0.630 0.409 0.373
Ge has 6 F at 1.70–1.92 Å; Bi has 8 or 9 F at 2.16–2.62 Å; Sb has 6 F at 1.83–1.93 Å.
Volume 15.12 Å³/atom. Energy +4.7 meV/atom.
By those neighbours, no two Ge share an anion; the Bi polyhedra share corners with one another and form isolated groups; no two Sb share an anion. All the bonds between cations and anions together form a three-dimensional network.

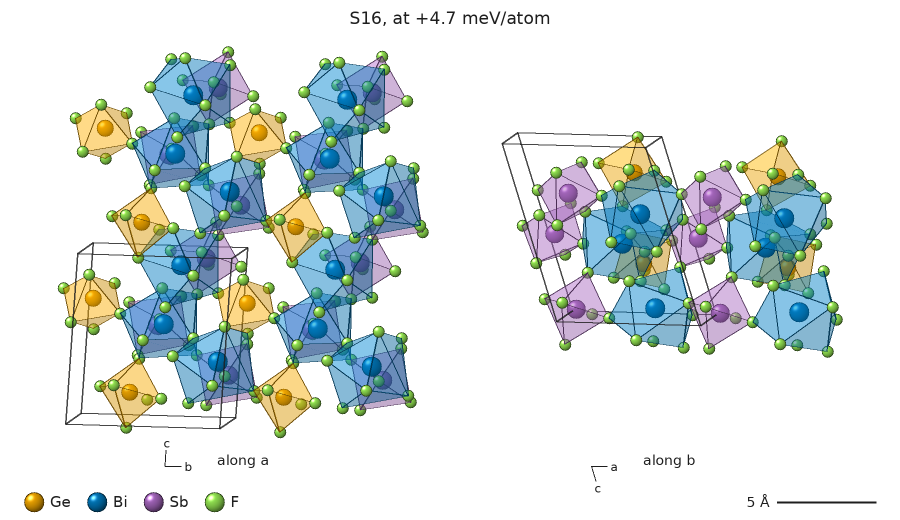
S16, at +4.7 meV/atom, seen along a (left) and along b (right), with its conventional cell outlined. Polyhedra are drawn round Ge, Bi and Sb.

S17, with 40 atoms in the cell that was calculated:
P1; a 8.352, b 9.105, c 9.375, α 78.5, β 65.2, γ 67.7
Ge 0.225 0.845 0.607
Ge 0.415 0.276 0.886
Bi 0.404 0.463 0.491
Bi 0.522 0.971 0.674
Bi 0.334 0.162 0.264
Sb 0.627 0.705 0.075
Sb 0.876 0.068 0.234
Sb 0.869 0.490 0.561
F 0.997 0.858 0.711
F 0.026 0.872 0.153
F 0.604 0.177 0.711
F 0.650 0.046 0.249
F 0.886 0.643 0.399
F 0.811 0.748 0.101
F 0.672 0.458 0.536
F 0.469 0.845 0.502
F 0.407 0.169 0.543
F 0.377 0.375 0.300
F 0.038 0.337 0.405
F 0.281 0.381 0.771
F 0.167 0.028 0.499
F 0.240 0.941 0.754
F 0.636 0.848 0.897
F 0.084 0.098 0.243
F 0.722 0.261 0.338
F 0.322 0.653 0.684
F 0.228 0.327 0.076
F 0.423 0.673 0.070
F 0.450 0.887 0.198
F 0.335 0.109 0.892
F 0.797 0.530 0.959
F 0.083 0.510 0.576
F 0.817 0.974 0.443
F 0.499 0.424 0.872
F 0.700 0.653 0.699
F 0.540 0.147 0.008
F 0.595 0.575 0.269
F 0.880 0.328 0.712
F 0.903 0.177 0.042
F 0.255 0.729 0.451
Ge has 6 F at 1.70–1.86 Å; Bi has 6 to 9 F at 2.12–2.62 Å (uncounted ones from 2.54); Sb has 6 F at 1.83–1.94 Å.
Volume 14.95 Å³/atom. Energy +4.9 meV/atom.
By those neighbours, no two Ge share an anion; the Bi polyhedra share corners with one another and form isolated groups; no two Sb share an anion. All the bonds between cations and anions together form a three-dimensional network.

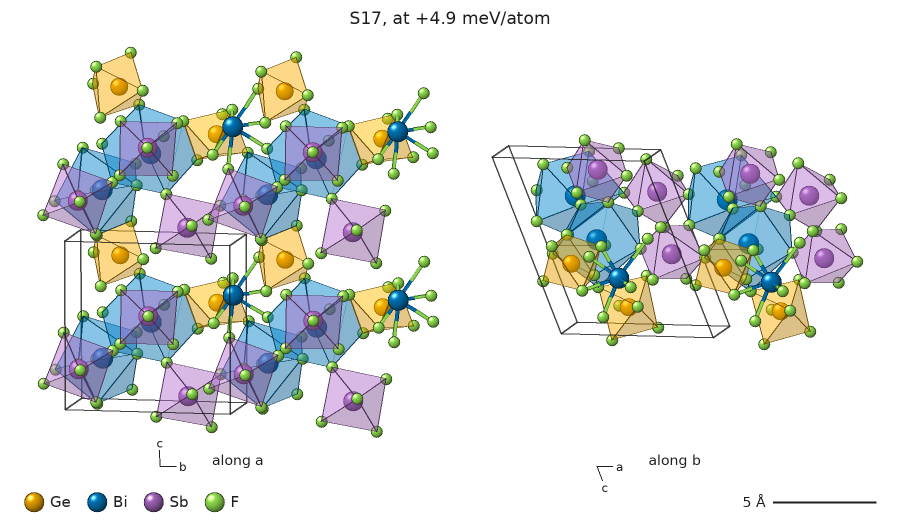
S17, at +4.9 meV/atom, seen along a (left) and along b (right), with its conventional cell outlined. Polyhedra are drawn round Ge, Bi and Sb where four to nine neighbours enclose it.

S18, with 40 atoms in the cell that was calculated:
P1; a 8.034, b 9.311, c 9.638, α 79.3, β 66.3, γ 67.4
Ge 0.136 0.452 0.545
Ge 0.784 0.292 0.181
Bi 0.604 0.550 0.560
Bi 0.825 0.866 0.420
Bi 0.678 0.662 0.890
Sb 0.352 0.942 0.309
Sb 0.109 0.771 0.953
Sb 0.607 0.119 0.745
F 0.817 0.134 0.313
F 0.945 0.852 0.149
F 0.376 0.274 0.833
F 0.329 0.734 0.005
F 0.912 0.448 0.534
F 0.157 0.886 0.291
F 0.053 0.659 0.475
F 0.538 0.792 0.163
F 0.612 0.506 0.802
F 0.766 0.678 0.368
F 0.969 0.550 0.735
F 0.697 0.270 0.603
F 0.019 0.243 0.070
F 0.735 0.474 0.054
F 0.347 0.093 0.156
F 0.891 0.799 0.907
F 0.281 0.695 0.759
F 0.627 0.245 0.140
F 0.844 0.958 0.638
F 0.554 0.978 0.338
F 0.525 0.958 0.869
F 0.726 0.135 0.867
F 0.163 0.075 0.459
F 0.165 0.279 0.644
F 0.107 0.575 0.030
F 0.537 0.075 0.596
F 0.269 0.395 0.362
F 0.653 0.751 0.640
F 0.378 0.777 0.457
F 0.325 0.489 0.568
F 0.110 0.968 0.882
F 0.702 0.424 0.320
Ge has 5 or 6 F at 1.68–1.92 Å; Bi has 5 or 9 F at 2.12–2.57 Å (uncounted ones from 2.56); Sb has 6 F at 1.84–1.93 Å.
Volume 15.22 Å³/atom. Energy +5.0 meV/atom.

S19, with 40 atoms in the cell that was calculated:
P1; a 8.194, b 9.141, c 9.176, α 85.4, β 68.7, γ 65.0
Ge 0.590 0.073 0.638
Ge 0.929 0.297 0.053
Bi 0.673 0.426 0.421
Bi 0.022 0.135 0.685
Bi 0.462 0.229 0.001
Sb 0.092 0.543 0.449
Sb 0.279 0.687 0.859
Sb 0.455 0.882 0.250
F 0.419 0.791 0.879
F 0.056 0.099 0.965
F 0.388 0.733 0.191
F 0.158 0.313 0.999
F 0.317 0.530 0.475
F 0.342 0.126 0.675
F 0.929 0.629 0.651
F 0.500 0.273 0.755
F 0.810 0.497 0.145
F 0.836 0.031 0.612
F 0.050 0.739 0.367
F 0.554 0.733 0.384
F 0.079 0.778 0.048
F 0.415 0.502 0.955
F 0.554 0.013 0.838
F 0.774 0.141 0.878
F 0.696 0.294 0.134
F 0.164 0.568 0.816
F 0.506 0.046 0.306
F 0.162 0.855 0.741
F 0.327 0.042 0.132
F 0.685 0.820 0.079
F 0.661 0.891 0.544
F 0.254 0.429 0.248
F 0.912 0.358 0.865
F 0.215 0.971 0.426
F 0.146 0.332 0.519
F 0.820 0.316 0.581
F 0.611 0.198 0.475
F 0.886 0.534 0.402
F 0.945 0.237 0.247
F 0.490 0.587 0.663
Ge has 6 F at 1.70–1.91 Å; Bi has 7 F at 2.14–2.57 Å (uncounted ones from 2.57); Sb has 6 F at 1.83–1.93 Å.
Volume 14.45 Å³/atom. Energy +5.0 meV/atom.

S20, with 40 atoms in the cell that was calculated:
P1; a 8.470, b 9.034, c 9.551, α 113.1, β 113.8, γ 95.5
Ge 0.975 0.376 0.467
Ge 0.582 0.987 0.146
Bi 0.371 0.808 0.697
Bi 0.850 0.770 0.307
Bi 0.247 0.030 0.366
Sb 0.608 0.408 0.784
Sb 0.954 0.934 0.814
Sb 0.313 0.539 0.211
F 0.041 0.025 0.452
F 0.717 0.900 0.785
F 0.859 0.487 0.378
F 0.989 0.160 0.880
F 0.186 0.954 0.823
F 0.757 0.195 0.312
F 0.759 0.904 0.119
F 0.324 0.337 0.214
F 0.180 0.549 0.611
F 0.248 0.463 0.981
F 0.423 0.061 0.202
F 0.562 0.598 0.280
F 0.355 0.296 0.674
F 0.852 0.888 0.577
F 0.388 0.972 0.570
F 0.660 0.246 0.853
F 0.647 0.925 0.314
F 0.551 0.058 0.991
F 0.541 0.579 0.725
F 0.421 0.791 0.972
F 0.395 0.641 0.461
F 0.054 0.978 0.047
F 0.573 0.270 0.558
F 0.925 0.705 0.735
F 0.622 0.543 0.002
F 0.848 0.515 0.870
F 0.035 0.795 0.204
F 0.108 0.762 0.497
F 0.967 0.349 0.627
F 0.080 0.503 0.184
F 0.332 0.766 0.248
F 0.074 0.262 0.355
Ge has 5 or 6 F at 1.67–1.90 Å; Bi has 4 to 8 F at 2.13–2.63 Å (uncounted ones from 2.63); Sb has 6 F at 1.84–1.95 Å.
Volume 14.65 Å³/atom. Energy +5.1 meV/atom.

S21, with 40 atoms in the cell that was calculated:
P1; a 8.437, b 8.842, c 9.600, α 75.9, β 67.6, γ 65.9
Ge 0.743 0.368 0.212
Ge 0.625 0.083 0.704
Bi 0.594 0.546 0.537
Bi 0.819 0.947 0.360
Bi 0.669 0.659 0.911
Sb 0.344 0.971 0.275
Sb 0.149 0.744 0.931
Sb 0.108 0.460 0.537
F 0.902 0.220 0.300
F 0.999 0.770 0.137
F 0.403 0.198 0.789
F 0.349 0.752 0.977
F 0.064 0.667 0.414
F 0.161 0.919 0.251
F 0.273 0.507 0.592
F 0.560 0.510 0.134
F 0.619 0.538 0.777
F 0.697 0.757 0.482
F 0.923 0.593 0.694
F 0.690 0.264 0.626
F 0.889 0.405 0.030
F 0.718 0.192 0.177
F 0.302 0.166 0.149
F 0.954 0.726 0.893
F 0.298 0.727 0.725
F 0.566 0.383 0.392
F 0.854 0.958 0.575
F 0.552 0.988 0.294
F 0.515 0.852 0.106
F 0.714 0.031 0.848
F 0.190 0.062 0.454
F 0.908 0.440 0.500
F 0.242 0.516 0.974
F 0.573 0.094 0.528
F 0.274 0.354 0.369
F 0.579 0.885 0.755
F 0.404 0.759 0.393
F 0.115 0.273 0.673
F 0.069 0.973 0.893
F 0.760 0.540 0.275
Ge has 6 F at 1.70–1.89 Å; Bi has 6 or 8 F at 2.11–2.60 Å (uncounted ones from 2.60); Sb has 6 F at 1.83–1.93 Å.
Volume 15.02 Å³/atom. Energy +5.1 meV/atom.

S30, with 40 atoms in the cell that was calculated:
P1; a 8.319, b 9.280, c 9.455, α 75.4, β 66.1, γ 65.5
Ge 0.233 0.853 0.664
Ge 0.454 0.238 0.838
Bi 0.408 0.444 0.433
Bi 0.204 0.589 0.101
Bi 0.337 0.146 0.262
Sb 0.675 0.694 0.029
Sb 0.878 0.052 0.244
Sb 0.866 0.471 0.552
F 0.417 0.422 0.886
F 0.203 0.732 0.847
F 0.658 0.154 0.699
F 0.664 0.022 0.244
F 0.930 0.581 0.350
F 0.867 0.709 0.079
F 0.663 0.461 0.516
F 0.493 0.854 0.160
F 0.363 0.223 0.453
F 0.040 0.877 0.125
F 0.027 0.283 0.450
F 0.345 0.352 0.694
F 0.004 0.968 0.714
F 0.284 0.952 0.467
F 0.692 0.847 0.862
F 0.091 0.076 0.248
F 0.716 0.231 0.358
F 0.384 0.912 0.692
F 0.158 0.360 0.147
F 0.477 0.664 0.999
F 0.539 0.149 0.998
F 0.290 0.150 0.921
F 0.853 0.528 0.914
F 0.082 0.485 0.564
F 0.867 0.918 0.425
F 0.421 0.379 0.198
F 0.715 0.660 0.638
F 0.238 0.641 0.302
F 0.638 0.548 0.211
F 0.824 0.346 0.739
F 0.880 0.187 0.064
F 0.301 0.682 0.577
Ge has 5 F at 1.68–1.83 Å; Bi has 8 or 9 F at 2.19–2.63 Å (uncounted ones from 2.70); Sb has 6 F at 1.84–1.92 Å.
Volume 15.10 Å³/atom. Energy +5.9 meV/atom.
By those neighbours, no two Ge share an anion; the Bi polyhedra share edges with one another and form isolated groups; no two Sb share an anion. All the bonds between cations and anions together form a three-dimensional network.

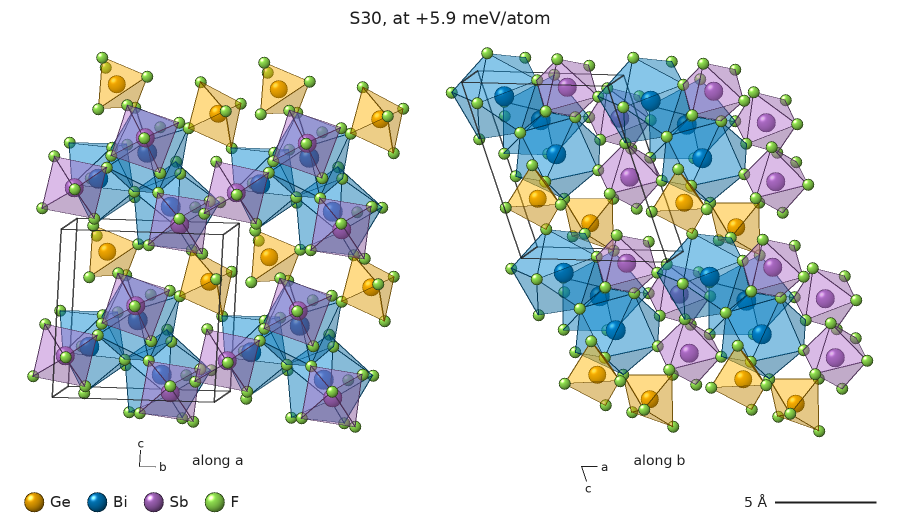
S30, at +5.9 meV/atom, seen along a (left) and along b (right), with its conventional cell outlined. Polyhedra are drawn round Ge, Bi and Sb.

S38, with 40 atoms in the cell that was calculated:
P1; a 6.164, b 8.859, c 11.961, α 85.8, β 79.7, γ 79.2
Ge 0.598 0.845 0.188
Ge 0.030 0.885 0.543
Bi 0.431 0.098 0.497
Bi 0.088 0.463 0.708
Bi 0.632 0.133 0.805
Sb 0.026 0.251 0.040
Sb 0.674 0.462 0.458
Sb 0.475 0.660 0.905
F 0.002 0.729 0.642
F 0.404 0.733 0.209
F 0.754 0.915 0.511
F 0.221 0.729 0.008
F 0.684 0.266 0.540
F 0.290 0.150 0.943
F 0.727 0.602 0.789
F 0.494 0.380 0.376
F 0.934 0.384 0.362
F 0.038 0.080 0.140
F 0.539 0.964 0.301
F 0.568 0.972 0.078
F 0.759 0.353 0.118
F 0.862 0.756 0.182
F 0.672 0.681 0.003
F 0.645 0.656 0.389
F 0.842 0.515 0.562
F 0.493 0.451 0.944
F 0.866 0.151 0.954
F 0.198 0.288 0.577
F 0.495 0.864 0.848
F 0.138 0.771 0.430
F 0.919 0.008 0.666
F 0.409 0.331 0.759
F 0.467 0.071 0.673
F 0.291 0.643 0.797
F 0.202 0.345 0.113
F 0.860 0.293 0.747
F 0.312 0.887 0.574
F 0.414 0.531 0.566
F 0.085 0.061 0.462
F 0.023 0.407 0.919
Ge has 4 or 6 F at 1.66–1.84 Å; Bi has 6 or 9 F at 2.12–2.58 Å (uncounted ones from 2.62); Sb has 6 F at 1.84–1.93 Å.
Volume 15.77 Å³/atom. Energy +6.1 meV/atom.
By those neighbours, no two Ge share an anion; the Bi polyhedra share corners with one another and form chains; no two Sb share an anion. All the bonds between cations and anions together form isolated groups and sheets.

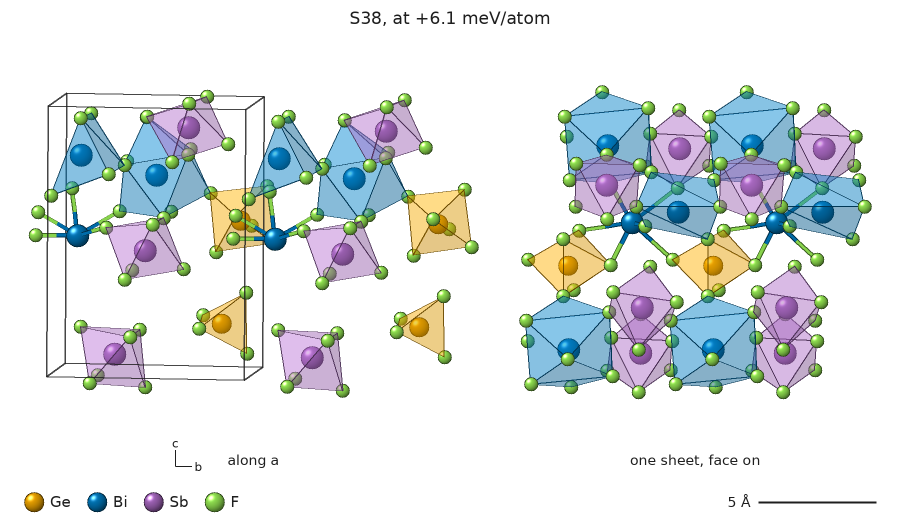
S38, at +6.1 meV/atom, seen along a (left) and as one sheet, face on (right), with its conventional cell outlined. Polyhedra are drawn round Ge, Bi and Sb where four to nine neighbours enclose it.

S344, with 40 atoms in the cell that was calculated:
P1; a 5.826, b 9.613, c 12.534, α 68.3, β 77.3, γ 74.2
Ge 0.396 0.266 0.070
Ge 0.203 0.943 0.928
Bi 0.190 0.308 0.372
Bi 0.339 0.828 0.505
Bi 0.855 0.063 0.239
Sb 0.597 0.676 0.220
Sb 0.560 0.309 0.630
Sb 0.860 0.707 0.731
F 0.250 0.388 0.148
F 0.130 0.204 0.080
F 0.383 0.369 0.501
F 0.027 0.643 0.602
F 0.844 0.510 0.284
F 0.558 0.211 0.311
F 0.335 0.837 0.172
F 0.992 0.885 0.637
F 0.427 0.017 0.935
F 0.710 0.663 0.074
F 0.585 0.110 0.636
F 0.953 0.022 0.001
F 0.682 0.288 0.083
F 0.106 0.907 0.377
F 0.141 0.634 0.799
F 0.760 0.252 0.741
F 0.432 0.335 0.926
F 0.638 0.915 0.386
F 0.594 0.800 0.644
F 0.490 0.079 0.167
F 0.005 0.199 0.306
F 0.490 0.678 0.374
F 0.541 0.520 0.597
F 0.843 0.317 0.514
F 0.694 0.805 0.836
F 0.741 0.532 0.804
F 0.396 0.536 0.256
F 0.800 0.807 0.203
F 0.273 0.313 0.728
F 0.245 0.753 0.994
F 0.254 0.074 0.487
F 0.162 0.984 0.791
Ge has 4 or 5 F at 1.67–1.78 Å; Bi has 6 or 7 F at 2.12–2.51 Å (uncounted ones from 2.58); Sb has 6 F at 1.84–1.95 Å.
Volume 15.56 Å³/atom. Energy +13.7 meV/atom.
By those neighbours, no two Ge share an anion; the Bi polyhedra share corners with one another and form chains; no two Sb share an anion. All the bonds between cations and anions together form isolated groups and sheets.

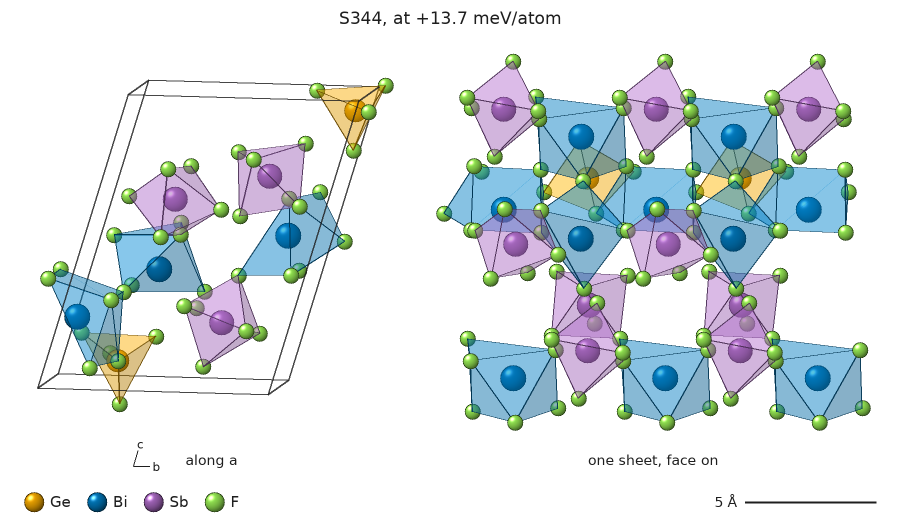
S344, at +13.7 meV/atom, seen along a (left) and as one sheet, face on (right), with its conventional cell outlined. Polyhedra are drawn round Ge, Bi and Sb.

The lowest state's formation energy from the elements is -2.406 eV per atom. It lies at +1.5 meV/atom against the lowest mixture of the competing phases that were tried. At 0 K in this potential, Ge2Bi3Sb3F32 is unstable against decomposition into SbF5, GeBiF7 and BiSbF8. In this potential, at 100 and 200 K Ge2Bi3Sb3F32 is within 5 meV/atom of BiSbF8, GeBiF7 and SbF5, which is taken as too close to call; at 300, 450 and 600 K it is unstable, and would split into BiSbF8 and GeF4 gas; at 750 and 900 K it is unstable, and would split into BiF3, GeF4 gas and SbF5 gas.
